# Polymorphs under pressure: Sr6Eu3Mn2CoCl24, polymorph S943

DFT here is VASP in r²SCAN+rVV10.

The nominal charges in Sr6Eu3Mn2CoCl24 are Sr +2, Eu +2, Mn +2, Co +2 and Cl -1.

## The polymorphs of Sr6Eu3Mn2CoCl24 under pressure

Pressure favours the denser polymorph, since its free energy rises at a rate equal to its volume. All are counted from S943, which has the lowest free energy at 300 K among those calculated in DFT, though it need not have the lowest static energy. To first order, one that lies ΔF above it and differs in volume by ΔV overtakes it at P = −ΔF/ΔV, where one GPa times one Å³ is 6.2415 meV. The static energy ΔE gives a second estimate, without vibrations or the orderings' entropy.

No new runs are needed for this. A static energy is that of the polymorph's lowest state, as it was relaxed for the ranking in r²SCAN+rVV10 without a U and with spins started parallel, with no spin–orbit coupling, and a volume is the mean over its states by their shares at 300 K. The free energies are those of the polymorphs' ranking, which adds the learned potential's harmonic vibrations and the orderings' entropy to DFT's energies. A relaxation settles a volume only roughly, so a ΔV within a chosen 0.5%, here 0.124 Å³/atom, is taken to leave the crossing unresolved.

| polymorph | volume (Å³/atom) | ΔV (Å³/atom) | ΔF at 300 K (meV/atom) | static ΔE (meV/atom) | crossing at 300 K (GPa) | static crossing (GPa) |
| --- | --- | --- | --- | --- | --- | --- |
| S943 | 24.768 | 0.000 | 0.00 | 0.00 | — | — |
| F3 | 26.820 | +2.052 | +1.69 | +10.50 | none | none |
| S981 | 24.772 | +0.004 | +3.91 | +2.17 | unresolved | unresolved |
| F1 | 26.236 | +1.468 | +5.44 | +7.75 | none | none |
| S970 | 24.358 | -0.410 | +7.00 | +4.74 | 2.74 | 1.85 |

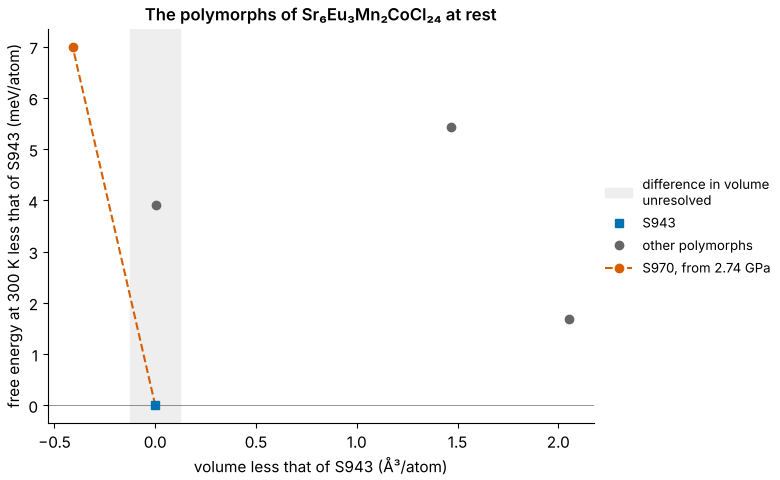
Each polymorph's free energy at 300 K against its static volume, both counted from those of S943. Pressure favours the points to the left. A dashed line leads to each polymorph that takes over, and its steepness is proportional to the pressure at which it does.

First order neglects that two polymorphs may compress differently, so it holds only at a pressure that is small beside the bulk modulus. That of S943 is 36.7 GPa, and the order is followed to a fifth of it, 7.3 GPa. At 300 K, S970 takes over from S943 at 7.00/(0.410 × 6.2415) = 2.74 GPa. Moving their difference in volume by 0.124 either way makes that 2.10 to 3.92 GPa, and each meV per atom of error in their free energies moves it by 0.39 GPa.

### How far to trust it

The thermal terms are the learned potential's and harmonic, which is poor for a polymorph with soft modes, and nothing here measures their error. The volumes are static ones at rest, so thermal expansion is left out. Only polymorphs that were calculated in DFT are compared, so a denser one that is high at rest would be missed, and so would decomposition into other compounds. The first-order comparison has no U, whose effect on that order wasn't calculated. The crossing without vibrations isn't to be relied on. Another state of either polymorph can become its lowest under pressure, and one of their relaxations hadn't finished, each of which can move it a long way, or remove it.
